# The vibrations of Ba12Mg7Be2As6Cl24

The nominal charges in Ba12Mg7Be2As6Cl24 are Ba +2, Mg +2, Be +2, As -3 and Cl -1. These are the harmonic vibrations of its low states, in a learned interatomic potential.

## S1, at 0.0 meV/atom

Harmonic phonons, in a supercell of 102 atoms: the mean frequency is 4.74 THz and the highest 19.86 THz.
This small supercell only interpolates most wave vectors, so imaginary modes in it are weak evidence of instability. They came out at q = (0, 0.5, 0), 0.46i THz (its cell is too large to follow); q = (0.5, 0.5, 0.5), 0.45i THz (its cell is too large to follow); q = (0.5, 0.5, 0), 0.35i THz (its cell is too large to follow).
The zero-point energy is 29.4 meV/atom. The vibrational free energy is -34.3 meV/atom at 300 K and -365.3 at 900 K, with entropies of 4.52 and 7.73 k per atom.

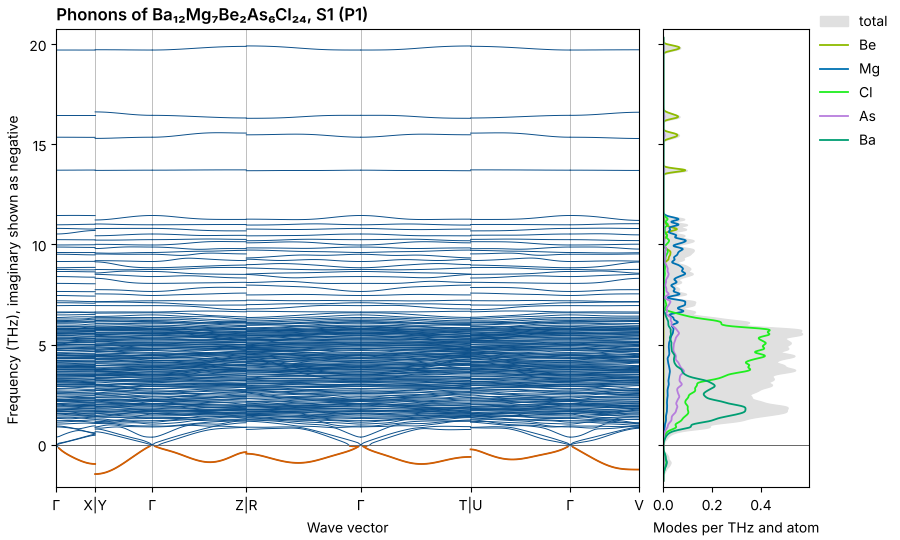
The phonon dispersion of S1, the lowest state, and its density of states by element, from finite displacements in a supercell of 816 atoms in the learned potential, with no splitting of longitudinal and transverse optical modes at Γ. Branches fall to 1.47i THz, and 0.6% of all modes lie below 0.3i THz, so it is dynamically unstable. The top tenth of the frequency range, which ends near 19.9 THz, is 96% Be by kinetic energy.

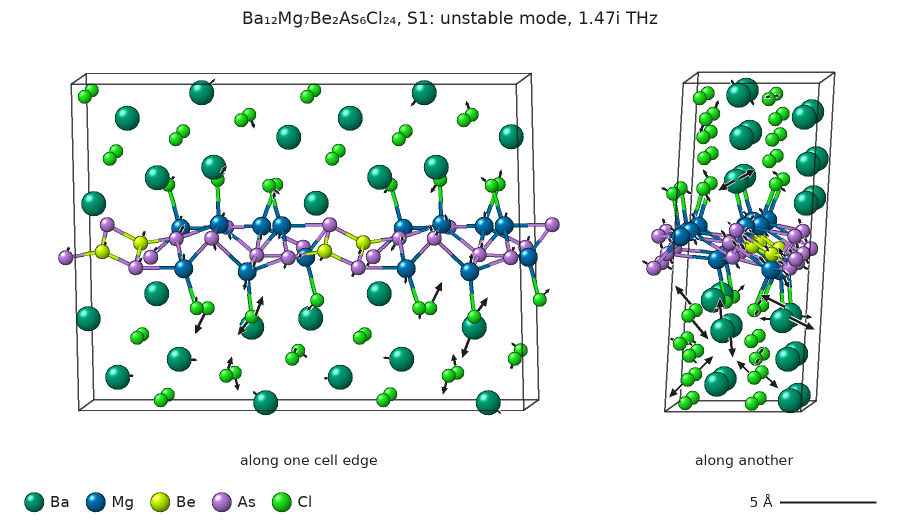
The softest mode of S1 among the wave vectors that the supercell holds, 1.47i THz at q = (0, 0.5, 0) in the primitive cell's axes, which is 45% Cl and 43% Ba by kinetic energy. Moved along it and relaxed, the structure gained nothing. The arrows give the atoms' displacements, much enlarged and seen along two edges of the cell. Those under 15% of the largest are left out.

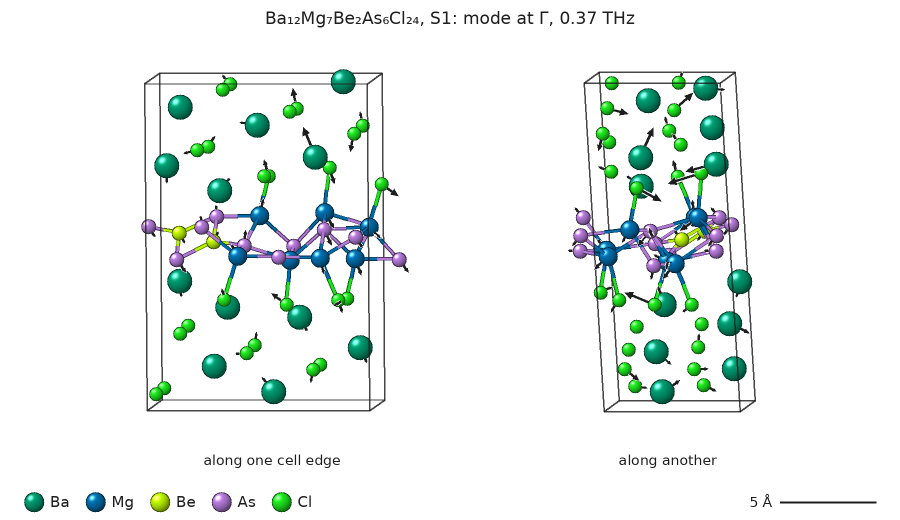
The lowest optical mode at Γ, in S1: 0.37 THz (12 cm⁻¹). By kinetic energy it is 50% Ba and 36% Cl. The arrows give the atoms' displacements, much enlarged and seen along two edges of the cell. Those under 15% of the largest are left out.

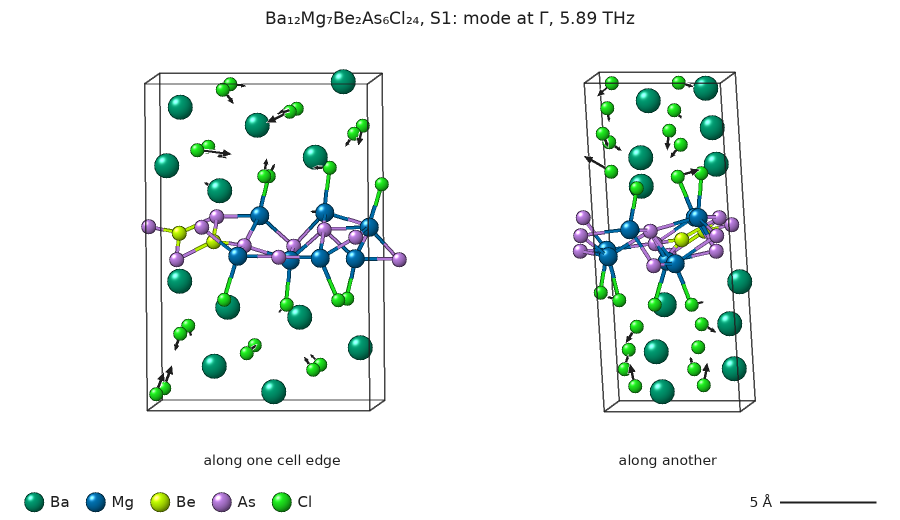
The mode at Γ in which Cl carries most of the motion, in S1: 5.89 THz (196 cm⁻¹). By kinetic energy it is 90% Cl. The arrows give the atoms' displacements, much enlarged and seen along two edges of the cell. Those under 15% of the largest are left out.

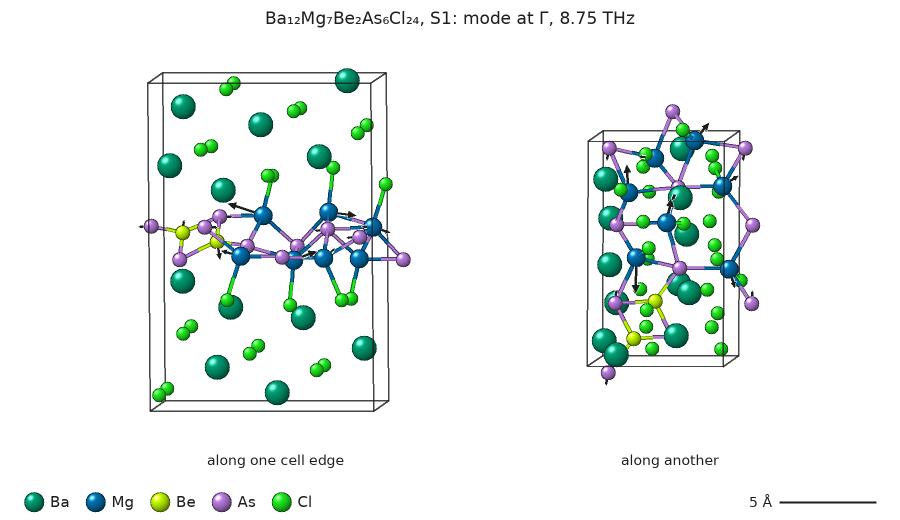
The mode at Γ in which Mg carries most of the motion, in S1: 8.75 THz (292 cm⁻¹). By kinetic energy it is 76% Mg and 17% As. The arrows give the atoms' displacements, much enlarged and seen along two edges of the cell. Those under 15% of the largest are left out.

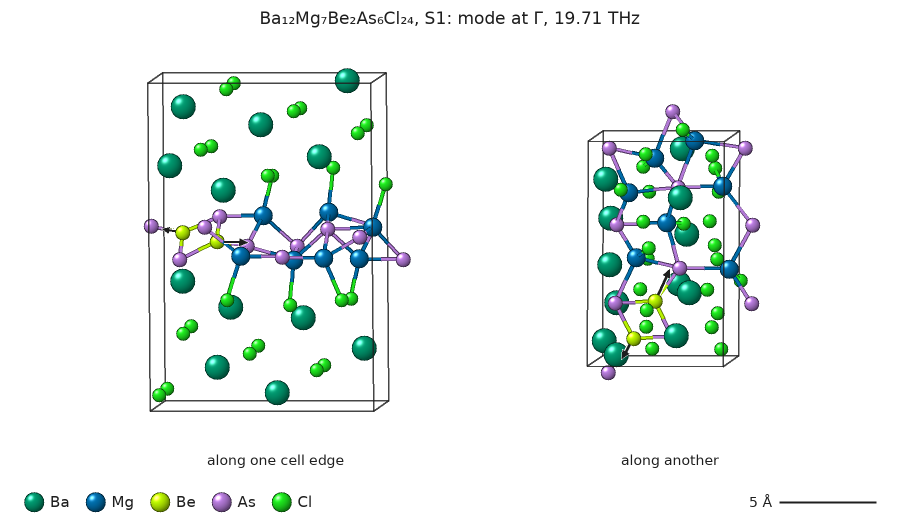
The highest mode at Γ, in S1: 19.71 THz (657 cm⁻¹). By kinetic energy it is 96% Be. The arrows give the atoms' displacements, much enlarged and seen along two edges of the cell. Those under 15% of the largest are left out.

## S3, at +6.9 meV/atom

Harmonic phonons, in a supercell of 102 atoms: the mean frequency is 4.71 THz and the highest 17.71 THz.
At the few wave vectors tested for instability, no mode lies below 0.3i THz.
The zero-point energy is 29.2 meV/atom. The vibrational free energy is -33.8 meV/atom at 300 K and -363.7 at 900 K, with entropies of 4.50 and 7.71 k per atom.

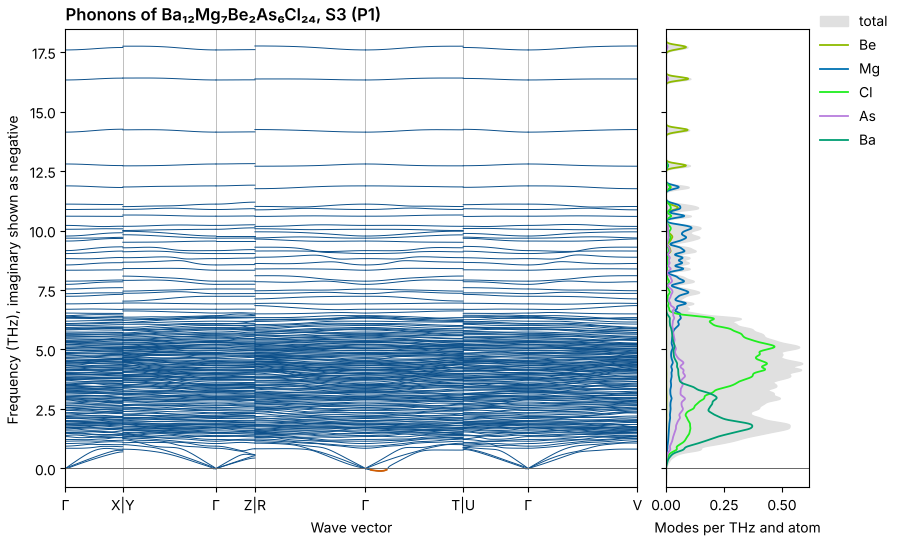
The phonon dispersion of S3, at +6.9 meV/atom, and its density of states by element, from finite displacements in a supercell of 816 atoms in the learned potential, with no splitting of longitudinal and transverse optical modes at Γ. A branch dips to 0.11i THz, but only where it is interpolated: at the wave vectors that the supercell holds, none is imaginary. The top tenth of the frequency range, which ends near 17.8 THz, is 92% Be by kinetic energy, and the lowest 15% of the modes are 64% Ba and 24% Cl.

## S4, at +8.0 meV/atom

Harmonic phonons, in a supercell of 102 atoms: the mean frequency is 4.70 THz and the highest 17.21 THz.
At the few wave vectors tested for instability, no mode lies below 0.3i THz.
The zero-point energy is 29.1 meV/atom. The vibrational free energy is -33.9 meV/atom at 300 K and -363.9 at 900 K, with entropies of 4.50 and 7.71 k per atom.

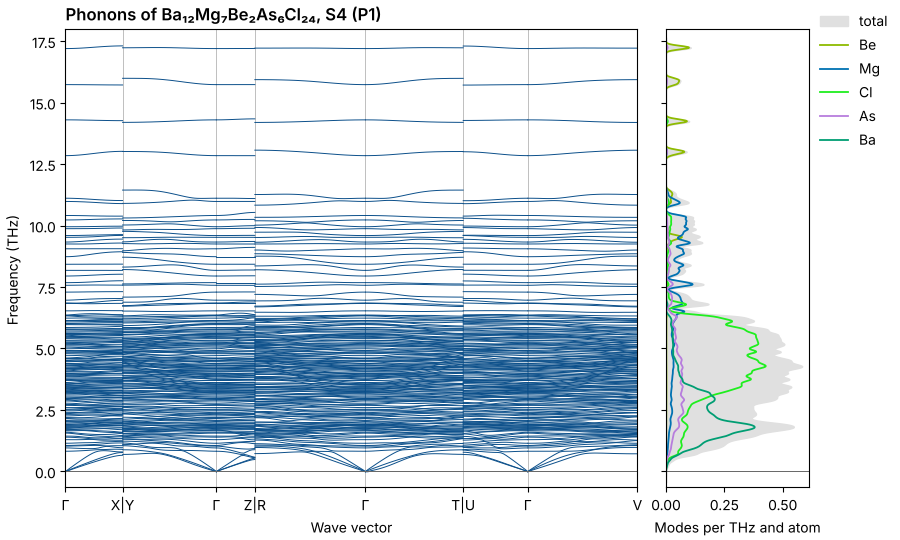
The phonon dispersion of S4, at +8.0 meV/atom, and its density of states by element, from finite displacements in a supercell of 816 atoms in the learned potential, with no splitting of longitudinal and transverse optical modes at Γ. No branch is imaginary. The top tenth of the frequency range, which ends near 17.3 THz, is 92% Be by kinetic energy, and the lowest 15% of the modes are 65% Ba and 22% Cl.
